# Local structure and the atoms' vibrations: In4TeCl16, polymorph S8

The nominal charges in In4TeCl16 are In +3, Te +4 and Cl -1.

The phonons here are calculated in the learned interatomic potential that was used for the structure search.

Total scattering and X-ray absorption fine structure see distances between atoms, blurred by vibration. Neighbours tend to move together, so the blur is less than their separate motions would give. For two atoms joined by the unit vector d, the mean square relative displacement is σ² = d·U₁·d + d·U₂·d − 2⟨(d·u₁)(d·u₂)⟩, where U is an atom's own mean square displacement and the last term is summed over all the phonons with their phases.

## Polymorph S8

The phonons are the learned potential's, from a supercell of 1512 atoms and a mesh of 12×8×4 wave vectors. Distances are those of its static structure, with no thermal expansion.

### Near contacts

Each row is a set of contacts that symmetry makes equal, in the first shell of its two elements. Two elements are listed if their shortest distance is within 1.25 times the larger of their nearest-neighbour distances. A shell ends at the widest gap in their distances that begins within 1.35 times the shortest. σ² is in Å². The last column is the share of the two atoms' separate motion at 300 K that their moving together removes.

| Pair | Length (Å) | In the primitive cell | σ² at 20 K | σ² at 100 K | σ² at 200 K | σ² at 300 K | σ² at 450 K | σ² at 600 K | Correlation |
| --- | --- | --- | --- | --- | --- | --- | --- | --- | --- |
| In–Cl | 2.501 | 2 | 0.0025 | 0.0029 | 0.0040 | 0.0054 | 0.0078 | 0.0101 | 86% |
| In–Cl | 2.504 | 2 | 0.0026 | 0.0029 | 0.0041 | 0.0055 | 0.0079 | 0.0104 | 87% |
| In–Cl | 2.504 | 2 | 0.0026 | 0.0029 | 0.0041 | 0.0055 | 0.0079 | 0.0103 | 86% |
| In–Cl | 2.505 | 2 | 0.0026 | 0.0029 | 0.0041 | 0.0056 | 0.0080 | 0.0104 | 87% |
| In–Cl | 2.506 | 2 | 0.0026 | 0.0029 | 0.0041 | 0.0056 | 0.0080 | 0.0105 | 86% |
| In–Cl | 2.507 | 2 | 0.0026 | 0.0029 | 0.0041 | 0.0056 | 0.0080 | 0.0104 | 85% |
| In–Cl | 2.507 | 2 | 0.0026 | 0.0029 | 0.0041 | 0.0056 | 0.0080 | 0.0105 | 86% |
| In–Cl | 2.507 | 2 | 0.0026 | 0.0029 | 0.0041 | 0.0056 | 0.0080 | 0.0105 | 87% |
| In–Cl | 2.507 | 2 | 0.0026 | 0.0029 | 0.0041 | 0.0056 | 0.0080 | 0.0105 | 86% |
| In–Cl | 2.508 | 2 | 0.0026 | 0.0030 | 0.0041 | 0.0056 | 0.0081 | 0.0106 | 86% |
| In–Cl | 2.509 | 2 | 0.0026 | 0.0030 | 0.0042 | 0.0057 | 0.0081 | 0.0107 | 86% |
| In–Cl | 2.510 | 2 | 0.0026 | 0.0030 | 0.0042 | 0.0057 | 0.0081 | 0.0106 | 86% |
| In–Cl | 2.512 | 2 | 0.0026 | 0.0030 | 0.0042 | 0.0057 | 0.0082 | 0.0107 | 85% |
| In–Cl | 2.512 | 2 | 0.0026 | 0.0030 | 0.0042 | 0.0058 | 0.0083 | 0.0109 | 87% |
| In–Cl | 2.512 | 2 | 0.0026 | 0.0030 | 0.0043 | 0.0058 | 0.0083 | 0.0109 | 86% |
| In–Cl | 2.512 | 2 | 0.0026 | 0.0030 | 0.0042 | 0.0057 | 0.0082 | 0.0107 | 86% |
| In–Cl | 2.513 | 2 | 0.0026 | 0.0030 | 0.0042 | 0.0058 | 0.0083 | 0.0109 | 86% |
| In–Cl | 2.513 | 2 | 0.0026 | 0.0030 | 0.0042 | 0.0057 | 0.0082 | 0.0108 | 85% |
| In–Cl | 2.513 | 2 | 0.0026 | 0.0030 | 0.0042 | 0.0057 | 0.0082 | 0.0108 | 85% |
| In–Cl | 2.515 | 2 | 0.0026 | 0.0030 | 0.0043 | 0.0058 | 0.0083 | 0.0109 | 85% |
| In–Cl | 2.516 | 2 | 0.0026 | 0.0030 | 0.0043 | 0.0058 | 0.0083 | 0.0109 | 84% |
| In–Cl | 2.517 | 2 | 0.0027 | 0.0031 | 0.0043 | 0.0059 | 0.0085 | 0.0111 | 86% |
| In–Cl | 2.517 | 2 | 0.0027 | 0.0030 | 0.0043 | 0.0059 | 0.0084 | 0.0110 | 84% |
| In–Cl | 2.520 | 2 | 0.0027 | 0.0031 | 0.0044 | 0.0060 | 0.0086 | 0.0113 | 85% |
| Te–Cl | 2.307 | 2 | 0.0017 | 0.0017 | 0.0021 | 0.0026 | 0.0035 | 0.0045 | 97% |
| Te–Cl | 2.308 | 2 | 0.0017 | 0.0017 | 0.0021 | 0.0026 | 0.0035 | 0.0045 | 97% |
| Te–Cl | 2.510 | 2 | 0.0027 | 0.0035 | 0.0052 | 0.0072 | 0.0105 | 0.0138 | 89% |
| Te–Cl | 2.511 | 2 | 0.0027 | 0.0035 | 0.0052 | 0.0073 | 0.0105 | 0.0139 | 91% |
| Te–Cl | 2.998 | 2 | 0.0053 | 0.0100 | 0.0180 | 0.0265 | 0.0393 | 0.0523 | 77% |
| Te–Cl | 3.006 | 2 | 0.0054 | 0.0103 | 0.0185 | 0.0272 | 0.0404 | 0.0537 | 77% |

Where a shell is narrow, a measurement sees its thermal σ² and the static variance of its lengths added together. By kind, and split at any gap of over 0.2 Å, these are:

| Pair | Contacts in the primitive cell | Mean length (Å) | Static variance (Å²) | Thermal σ² at 20 K (Å²) | At 300 K | Range of lengths (Å) | Range of σ² at 300 K |
| --- | --- | --- | --- | --- | --- | --- | --- |
| In–Cl | 48 | 2.510 | 0.0000 | 0.0026 | 0.0057 | 2.501 to 2.520 | 0.0054 to 0.0060 |
| Te–Cl from 2.31 Å | 4 | 2.308 | 0.0000 | 0.0017 | 0.0026 | 2.307 to 2.308 | 0.0026 to 0.0026 |
| Te–Cl from 2.51 Å | 4 | 2.510 | 0.0000 | 0.0027 | 0.0073 | 2.510 to 2.511 | 0.0072 to 0.0073 |
| Te–Cl from 3.00 Å | 4 | 3.002 | 0.0000 | 0.0054 | 0.0269 | 2.998 to 3.006 | 0.0265 to 0.0272 |

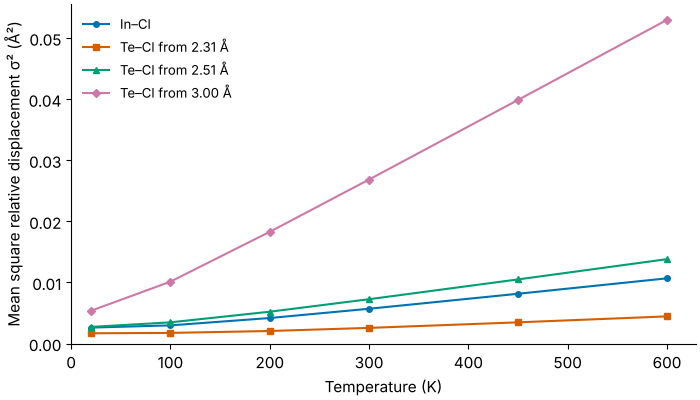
The mean σ² of each kind of near contact in S8. A stiff bond has a small value that rises slowly.

### Pair distribution

Every pair within 13.5 Å adds a Gaussian of variance σ² at its distance. With ρᵢⱼ(r) the pairs of two elements per Å and per atom, each counted from both of its atoms, ρ the atoms per Å³ and w an element's weight, G(r) = Σ wᵢ·wⱼ·ρᵢⱼ(r)/(⟨w⟩²·r) − 4πr·ρ. Here ρ = 1/29.415. For X-rays w is taken as the atomic number, and for neutrons it is the natural element's scattering length in pymatgen's table. At 300 K, in 1/Å²:

| r (Å) | X-rays | neutrons |
| --- | --- | --- |
| 1.20 | −0.51 | −0.51 |
| 1.30 | −0.56 | −0.56 |
| 1.40 | −0.60 | −0.60 |
| 1.50 | −0.64 | −0.64 |
| 1.60 | −0.68 | −0.68 |
| 1.70 | −0.73 | −0.73 |
| 1.80 | −0.77 | −0.77 |
| 1.90 | −0.81 | −0.81 |
| 2.00 | −0.85 | −0.85 |
| 2.10 | −0.90 | −0.90 |
| 2.20 | −0.83 | −0.88 |
| 2.30 | 0.12 | −0.39 |
| 2.40 | 1.74 | 0.17 |
| 2.50 | 5.94 | 1.89 |
| 2.60 | 2.30 | 0.33 |
| 2.70 | −0.80 | −1.00 |
| 2.80 | −1.08 | −1.13 |
| 2.90 | −1.05 | −1.12 |
| 3.00 | −1.05 | −1.12 |
| 3.10 | −1.10 | −1.10 |
| 3.20 | −1.09 | −0.81 |
| 3.30 | −0.76 | 0.32 |
| 3.40 | −0.09 | 2.29 |
| 3.50 | 0.72 | 3.72 |
| 3.60 | 2.28 | 4.12 |
| 3.70 | 2.79 | 3.31 |
| 3.80 | 0.76 | 1.78 |
| 3.90 | −0.51 | 0.56 |
| 4.00 | −0.84 | −0.23 |
| 4.10 | −1.10 | −0.81 |
| 4.20 | −1.21 | −1.16 |
| 4.30 | −0.91 | −1.24 |
| 4.40 | −0.24 | −1.08 |
| 4.50 | 0.33 | −0.88 |
| 4.60 | 0.33 | −0.87 |
| 4.70 | −0.17 | −1.02 |
| 4.80 | −0.67 | −1.04 |
| 4.90 | −0.79 | −0.52 |
| 5.00 | −0.75 | 0.17 |
| 5.10 | −1.04 | −0.15 |
| 5.20 | −1.41 | −0.76 |
| 5.30 | −1.55 | −1.00 |
| 5.40 | −1.45 | −1.11 |
| 5.50 | −0.85 | −1.07 |
| 5.60 | 0.35 | −0.72 |
| 5.70 | 1.47 | −0.30 |
| 5.80 | 1.68 | −0.12 |
| 5.90 | 1.22 | −0.03 |
| 6.00 | 0.82 | 0.37 |
| 6.10 | 0.86 | 1.23 |
| 6.20 | 1.45 | 2.33 |
| 6.30 | 2.12 | 3.03 |
| 6.40 | 1.97 | 2.77 |
| 6.50 | 0.84 | 1.69 |
| 6.60 | −0.33 | 0.49 |
| 6.70 | −0.87 | −0.29 |
| 6.80 | −0.90 | −0.60 |
| 6.90 | −0.74 | −0.62 |
| 7.00 | −0.56 | −0.52 |
| 7.10 | −0.35 | −0.43 |
| 7.20 | −0.11 | −0.41 |
| 7.30 | 0.07 | −0.48 |
| 7.40 | 0.16 | −0.60 |
| 7.50 | 0.24 | −0.72 |
| 7.60 | 0.42 | −0.80 |
| 7.70 | 0.58 | −0.81 |
| 7.80 | 0.52 | −0.69 |
| 7.90 | 0.18 | −0.40 |
| 8.00 | −0.20 | −0.06 |

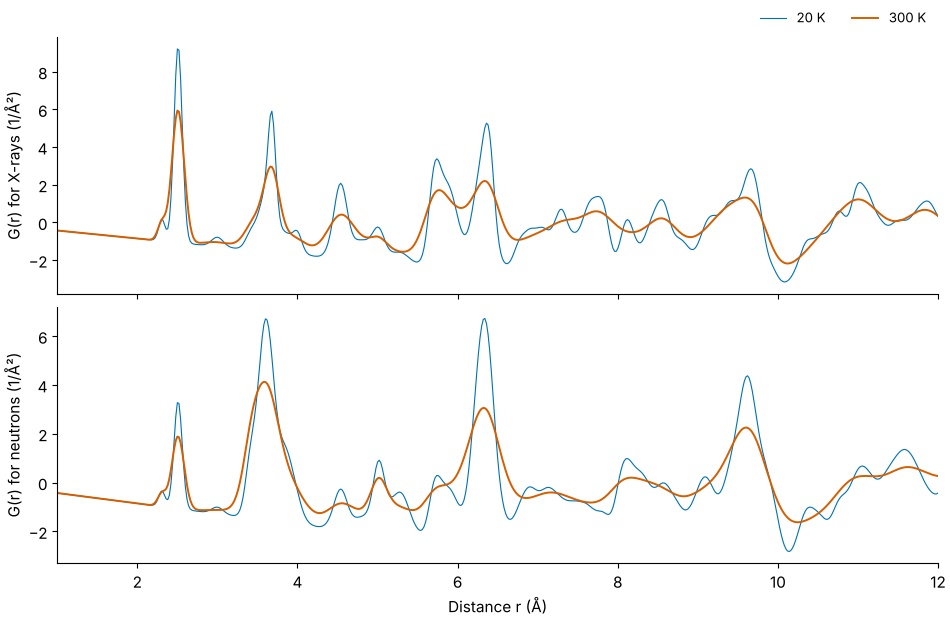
The reduced pair distribution function of S8 at 20 and 300 K, weighted for X-rays and for neutrons. The peaks' widths come from harmonic vibration alone, with no instrument's blur.

### Kinetic energies and isotopes

An atom's kinetic energy K is half of its share of every mode's energy, and its mean force constant is its mass times its mean square angular frequency. K exceeds the classical 3kT/2 by an amount that, when hot, goes as the force constant over the mass, so among one element's sites the stiffest draws the heavy isotopes most. Modes too soft to count elsewhere are given their classical energy here. For a nominal isotope one unit heavier than the element's mean mass m, whether or not it has one, ln β = (K/kT − 3/2)/(m + 1), to first order in the mass. For the first site below at 300 K that is (41.854/25.852 − 1.5)/(35.45 + 1) = 3.26×10⁻³. Between two phases at equilibrium the difference of their 1000 ln β is the vibrational part of the fractionation, per thousand. In the heaviest elements the nucleus's size matters more.

| Element | Atoms | Nearest neighbour (Å) | K at 20 K (meV) | K at 300 K | K at 600 K | Force constant (N/m) | 1000 ln β at 300 K | At 600 K |
| --- | --- | --- | --- | --- | --- | --- | --- | --- |
| Cl | 2 | 2.501 | 17.351 | 41.854 | 79.122 | 89 | 3.26 | 0.83 |
| Cl | 2 | 2.512 | 16.969 | 41.690 | 79.037 | 84 | 3.09 | 0.79 |
| Cl | 2 | 2.512 | 16.937 | 41.694 | 79.040 | 84 | 3.10 | 0.79 |
| Cl | 2 | 2.506 | 17.299 | 41.794 | 79.091 | 87 | 3.20 | 0.81 |
| Cl | 2 | 2.505 | 17.542 | 41.863 | 79.127 | 89 | 3.27 | 0.83 |
| Cl | 2 | 2.308 | 15.378 | 41.867 | 79.149 | 91 | 3.28 | 0.85 |
| Cl | 2 | 2.307 | 15.396 | 41.869 | 79.150 | 91 | 3.28 | 0.85 |
| Cl | 2 | 2.511 | 13.497 | 40.826 | 78.596 | 59 | 2.17 | 0.55 |
| Cl | 2 | 2.510 | 13.513 | 40.837 | 78.602 | 59 | 2.18 | 0.56 |
| Cl | 2 | 2.504 | 17.344 | 41.821 | 79.105 | 88 | 3.23 | 0.82 |
| Cl | 2 | 2.507 | 17.313 | 41.807 | 79.098 | 87 | 3.21 | 0.82 |
| Cl | 2 | 2.509 | 17.202 | 41.773 | 79.080 | 86 | 3.18 | 0.81 |
| Cl | 2 | 2.507 | 17.366 | 41.819 | 79.104 | 88 | 3.23 | 0.82 |
| Cl | 2 | 2.507 | 17.452 | 41.832 | 79.111 | 88 | 3.24 | 0.82 |
| Cl | 2 | 2.504 | 17.389 | 41.835 | 79.112 | 88 | 3.24 | 0.83 |
| Cl | 2 | 2.508 | 17.283 | 41.796 | 79.092 | 87 | 3.20 | 0.82 |
| In | 2 | 2.501 | 12.509 | 40.670 | 78.518 | 176 | 0.63 | 0.16 |
| In | 2 | 2.507 | 12.495 | 40.665 | 78.516 | 176 | 0.63 | 0.16 |
| In | 2 | 2.504 | 12.504 | 40.668 | 78.518 | 176 | 0.63 | 0.16 |
| In | 2 | 2.504 | 12.516 | 40.673 | 78.520 | 177 | 0.63 | 0.16 |
| Te | 1 | 2.308 | 13.151 | 41.188 | 78.795 | 253 | 0.73 | 0.19 |
| Te | 1 | 2.307 | 13.098 | 41.181 | 78.791 | 252 | 0.72 | 0.19 |

## Limits

As a test, six supercells were drawn from the harmonic phonons' own distribution of displacements, with zero-point motion. This is the rms force that the harmonic constants miss in them, as a share of the whole, at the first of 100, 300 and 600 K where it passes 40%. The test's supercell is smaller than the phonons', and has harmonic constants of its own. A large share need not shift an element's mean frequency much.

| T (K) | All atoms of S8 | Cl | In | Te |
| --- | --- | --- | --- | --- |
| 300 | 34% | 34% | 28% | 45% |
| 600 | 47% | 47% | 41% | 60% |

The motion is harmonic, so the peaks are symmetric. These values have no error bar of their own. With the force constants interpolated between the supercell's own wave vectors, S8 has imaginary modes down to 0.32i THz, which are left out of any sum that meets them. At q = (−1/2, −1/2, 0) in the conventional cell's reciprocal axes, interpolation gives 0.32i THz, and a supercell that holds that wave vector gives 0.34 THz. So that mode is an artefact of the interpolation. False softness tends to overstate the atoms' thermal motion, and makes other values that hang on the lowest modes less sure. In S8 47% of the rms force at 600 K isn't harmonic, so its values at that temperature and above are rough. For Te in S8 45% of the rms force isn't harmonic at 300 K, so that element's motion is rough from there. No separate long-range electric term is added to the phonons, so the splitting of longitudinal from transverse optical modes is missing at Γ and rough near it. Neutrons are strongly absorbed by natural In, and that absorption is left out.

Further known sources of error: the form of the fit or interpolation.
